# Permittivity and Born charges: Mn2Cu2Sn2O9, polymorph F1

The nominal charges in Mn2Cu2Sn2O9 are Mn +4, Cu +1, Sn +4 and O -2.

The state of this polymorph that was run is F1-1.

## The electrons' response

A steady field polarises the electrons while the nuclei stay where they are. Density-functional perturbation theory gives that response, local fields included, here in HSE06 in our DFT code, starting from a mesh of 4×3×3 k-points. The cell is the one that was relaxed for the vibrations, in r²SCAN+rVV10 with a Hubbard U of 4.14 eV on Cu and 5.55 eV on Mn, and the axes are its Cartesian ones. The gap in this run is 2.16 eV.

It printed the following, with the sites numbered from 0 in the order O1, O2, O3, O4, O5, O6, O7, O8, O9, O10, O11, O12, O13, O14, O15, O16, O17, O18, Mn1, Mn2, Mn3, Mn4, Cu1, Cu2, Cu3, Cu4, Sn1, Sn2, Sn3, Sn4.

```
  ε∞ (high-frequency dielectric tensor):
        5.037931     0.062466    -0.058661
        0.062464     4.463264    -0.248401
       -0.058638    -0.248397     4.698768
  Born effective charges Z* (e; rows j = field, columns β = displacement):
    site 0:
        -2.44478   -0.16419    0.92696
        -0.13558   -2.07122   -0.28302
         0.80463   -0.22620   -2.01744
    site 1:
        -2.72735    0.03519    0.01199
         0.05612   -1.72408    0.07964
         0.01816    0.20217   -2.28585
    site 2:
        -2.19335    0.07776   -0.37148
         0.01369   -2.19921    0.28706
        -0.19178    0.16594   -2.36408
    site 3:
        -2.44478   -0.16419    0.92696
        -0.13558   -2.07122   -0.28302
         0.80463   -0.22620   -2.01744
    site 4:
        -2.22317   -0.21142   -0.39601
        -0.14011   -1.92941    0.00817
        -0.44718   -0.05691   -2.09525
    site 5:
        -2.40669    0.04939    0.58725
         0.00453   -1.93150    0.03736
         0.60271    0.01877   -2.16029
    site 6:
        -2.29437    0.06913   -0.06186
         0.05594   -2.35008    0.61300
         0.00575    0.57177   -2.08919
    site 7:
        -2.22317   -0.21142   -0.39601
        -0.14011   -1.92941    0.00817
        -0.44718   -0.05691   -2.09525
    site 8:
        -2.72735    0.03519    0.01199
         0.05612   -1.72408    0.07964
         0.01816    0.20217   -2.28585
    site 9:
        -2.16483   -0.16798    0.53428
        -0.05437   -2.24164    0.07489
         0.44728    0.00905   -2.00608
    site 10:
        -2.19335    0.07776   -0.37148
         0.01369   -2.19921    0.28706
        -0.19178    0.16594   -2.36408
    site 11:
        -2.40669    0.04939    0.58725
         0.00453   -1.93150    0.03736
         0.60271    0.01877   -2.16029
    site 12:
        -2.16483   -0.16798    0.53428
        -0.05437   -2.24164    0.07489
         0.44728    0.00905   -2.00608
    site 13:
        -2.54923   -0.12770   -0.06669
        -0.21258   -2.02912   -0.04120
        -0.31023    0.01954   -2.16017
    site 14:
        -2.31617    0.03864   -0.96554
        -0.04535   -2.19303    0.41394
        -0.85156    0.54050   -2.27163
    site 15:
        -2.29437    0.06913   -0.06186
         0.05594   -2.35008    0.61300
         0.00575    0.57177   -2.08919
    site 16:
        -2.31617    0.03864   -0.96554
        -0.04535   -2.19303    0.41394
        -0.85156    0.54050   -2.27163
    site 17:
        -2.54923   -0.12770   -0.06669
        -0.21258   -2.02912   -0.04120
        -0.31023    0.01954   -2.16017
    site 18:
         3.49399    0.30465    0.10085
         0.09487    3.25198   -0.37047
         0.06473   -0.90640    3.27684
    site 19:
         4.22502   -0.35389    0.17680
        -0.03645    2.72869    0.01625
         0.02736   -0.04788    2.56736
    site 20:
         3.49399    0.30465    0.10085
         0.09487    3.25198   -0.37047
         0.06473   -0.90640    3.27684
    site 21:
         4.38568    0.49743   -0.06575
        -0.00474    2.82087   -0.09414
         0.05253   -0.01720    2.50426
    site 22:
         2.25646    0.05144   -0.03287
        -0.05244    2.41820   -0.12687
        -0.16294   -0.01764    2.38281
    site 23:
         2.41161   -0.16246    0.01024
        -0.14841    1.63584   -0.42524
        -0.00149   -0.23218    2.19868
    site 24:
         2.41161   -0.16246    0.01024
        -0.14841    1.63584   -0.42524
        -0.00149   -0.23218    2.19868
    site 25:
         2.25646    0.05144   -0.03287
        -0.05244    2.41820   -0.12687
        -0.16294   -0.01764    2.38281
    site 26:
         4.47375    0.16656   -0.24661
         0.53036    4.33931   -0.19838
        -0.09550   -0.19267    4.73868
    site 27:
         4.47375    0.16656   -0.24661
         0.53036    4.33931   -0.19838
        -0.09550   -0.19267    4.73868
    site 28:
         4.37877   -0.03080   -0.08603
         0.05393    4.24917   -0.02994
         0.07748    0.13682    4.31717
    site 29:
         4.37877   -0.03080   -0.08603
         0.05393    4.24917   -0.02994
         0.07748    0.13682    4.31717
  Z* charge neutrality: 9.928e-5 e pre-enforcement
```

The principal values of the electronic permittivity ε∞ are 4.305, 4.824 and 5.071, with a mean of 4.733. Their square roots, 2.075, 2.196 and 2.252, are the refractive indices well below the gap and above the vibrations.

The log of the vibrations tells of the spins and the U.

With spin, this code has no perturbation theory for an electric field in r²SCAN, so that is in the hybrid HSE06, without a U, on the same structure and in the same spin order.

## Born charges

A Born charge Z*(αβ) is the dipole along α that appears for each Å that the atom moves along β, which is also the force along β in a field along α. The charges have to sum to zero over the cell. Our DFT code's raw ones missed that by 9.9e-05 e, which it took off itself. The printed tensors come to the following in e, for one atom of each site:

| Site | Atoms | Mean | Principal values of the symmetric part |
| --- | --- | --- | --- |
| O1 | 2 | -2.178 | -3.12 -2.17 -1.24 |
| O2 | 2 | -2.246 | -2.73 -2.32 -1.69 |
| O3 | 2 | -2.252 | -2.67 -2.15 -1.94 |
| O5 | 2 | -2.083 | -2.62 -1.94 -1.69 |
| O6 | 2 | -2.166 | -2.89 -1.94 -1.67 |
| O7 | 2 | -2.245 | -2.83 -2.29 -1.61 |
| O10 | 2 | -2.138 | -2.62 -2.21 -1.59 |
| O14 | 2 | -2.246 | -2.67 -2.11 -1.97 |
| O15 | 2 | -2.260 | -3.31 -2.22 -1.25 |
| Mn1 | 2 | 3.341 | 2.58 3.52 3.92 |
| Mn2 | 1 | 3.174 | 2.56 2.70 4.26 |
| Mn4 | 1 | 3.237 | 2.49 2.79 4.42 |
| Cu1 | 2 | 2.352 | 2.20 2.37 2.49 |
| Cu2 | 2 | 2.082 | 1.46 2.31 2.47 |
| Sn1 | 2 | 4.517 | 4.05 4.50 5.01 |
| Sn3 | 2 | 4.315 | 4.22 4.35 4.38 |

The mean Born charges are -2.20 on O (nominally -2), +3.27 on Mn (nominally +4), +2.22 on Cu (nominally +1) and +4.42 on Sn (nominally +4). A Born charge differs from the ion's own charge because electrons shift along the bonds as their lengths change. The nominal charges are only those assumed for the formula, and needn't be the ions' own.

## The lattice's part

In a slow field the ions move too, along the modes that were calculated for the vibrations at Γ. A mode with the mass-weighted eigenvector e has the dipole p(α) = Σ Z*(αβ) e(β)/√m, summed over the atoms, and adds 4π(e²/4πε₀) p(α) p(β)/(V ω²) to the permittivity, where e²/4πε₀ = 14.400 eV Å.

For the mode that adds most, at 92 cm⁻¹ (Au), |p|² is 0.16407 e²/amu, ω² is 0.03108 eV/Å²/amu and V is 332.09 Å³. So it adds 4π × 14.400 × 0.16407/(332.09 × 0.03108) = 2.877 to the trace, or 0.959 to the mean. All the real modes that carry a dipole follow.

| cm⁻¹ | Symmetry | Dipole p (e/√amu) | Δε xx | yy | zz | yz | xz | xy | Mean |
| --- | --- | --- | --- | --- | --- | --- | --- | --- | --- |
| 81.0 | Au | 0.1979 -0.0356 -0.0923 | 0.884 | 0.029 | 0.193 | 0.074 | -0.413 | -0.159 | 0.368 |
| 91.9 | Au | -0.3026 0.2105 -0.1679 | 1.606 | 0.777 | 0.494 | -0.620 | 0.891 | -1.117 | 0.959 |
| 111.2 | Au | -0.0473 0.0836 0.0105 | 0.027 | 0.084 | 0.001 | 0.011 | -0.006 | -0.047 | 0.037 |
| 120.6 | Au | 0.0572 -0.0641 0.0731 | 0.033 | 0.042 | 0.054 | -0.048 | 0.043 | -0.037 | 0.043 |
| 130.9 | Au | -0.1079 0.1168 0.0804 | 0.101 | 0.118 | 0.056 | 0.081 | -0.075 | -0.109 | 0.092 |
| 147.3 | Au | -0.0846 -0.0903 0.1363 | 0.049 | 0.056 | 0.127 | -0.084 | -0.079 | 0.052 | 0.077 |
| 156.0 | Au | 0.1863 -0.0780 0.0265 | 0.211 | 0.037 | 0.004 | -0.013 | 0.030 | -0.088 | 0.084 |
| 167.0 | Au | 0.0525 -0.0079 -0.0382 | 0.015 | 0.000 | 0.008 | 0.002 | -0.011 | -0.002 | 0.008 |
| 175.4 | Au | -0.0252 0.2251 -0.1041 | 0.003 | 0.244 | 0.052 | -0.113 | 0.013 | -0.027 | 0.100 |
| 199.0 | Au | -0.1580 0.1711 0.3918 | 0.093 | 0.110 | 0.575 | 0.251 | -0.232 | -0.101 | 0.259 |
| 207.2 | Au | -0.1158 0.1355 0.0464 | 0.046 | 0.063 | 0.007 | 0.022 | -0.019 | -0.054 | 0.039 |
| 213.5 | Au | 0.0164 -0.0966 -0.3859 | 0.001 | 0.030 | 0.484 | 0.121 | -0.021 | -0.005 | 0.172 |
| 228.0 | Au | 0.1598 0.2783 -0.2115 | 0.073 | 0.221 | 0.127 | -0.168 | -0.096 | 0.127 | 0.140 |
| 237.8 | Au | -0.1612 0.3224 0.1748 | 0.068 | 0.272 | 0.080 | 0.148 | -0.074 | -0.136 | 0.140 |
| 241.6 | Au | -0.1655 0.0656 -0.4041 | 0.070 | 0.011 | 0.414 | -0.067 | 0.170 | -0.028 | 0.165 |
| 250.9 | Au | -0.0095 -0.0837 -0.4420 | 0.000 | 0.016 | 0.460 | 0.087 | 0.010 | 0.002 | 0.159 |
| 257.1 | Au | 0.2653 -0.3807 0.0007 | 0.158 | 0.325 | 0.000 | -0.001 | 0.000 | -0.226 | 0.161 |
| 274.8 | Au | 0.2444 -0.3904 -0.0849 | 0.117 | 0.299 | 0.014 | 0.065 | -0.041 | -0.187 | 0.143 |
| 296.9 | Au | -0.6013 -0.0480 0.4216 | 0.608 | 0.004 | 0.299 | -0.034 | -0.426 | 0.049 | 0.304 |
| 309.6 | Au | 0.0674 -1.0057 -0.9029 | 0.007 | 1.564 | 1.261 | 1.404 | -0.094 | -0.105 | 0.944 |
| 333.8 | Au | 0.0007 0.1559 -0.2311 | 0.000 | 0.032 | 0.071 | -0.048 | 0.000 | 0.000 | 0.034 |
| 352.6 | Au | -0.4831 -0.1797 -0.6077 | 0.278 | 0.038 | 0.440 | 0.130 | 0.350 | 0.103 | 0.252 |
| 361.2 | Au | -0.7611 0.3787 -0.1323 | 0.658 | 0.163 | 0.020 | -0.057 | 0.114 | -0.327 | 0.280 |
| 368.0 | Au | -0.1774 0.1706 -0.0073 | 0.034 | 0.032 | 0.000 | -0.001 | 0.001 | -0.033 | 0.022 |
| 385.4 | Au | -0.1897 0.3653 -0.0158 | 0.036 | 0.133 | 0.000 | -0.006 | 0.003 | -0.069 | 0.056 |
| 413.1 | Au | 0.6896 0.3338 0.2028 | 0.413 | 0.097 | 0.036 | 0.059 | 0.121 | 0.200 | 0.182 |
| 421.2 | Au | 0.4693 -0.0155 -0.2469 | 0.184 | 0.000 | 0.051 | 0.003 | -0.097 | -0.006 | 0.078 |
| 425.9 | Au | 0.3366 0.9977 -0.6439 | 0.093 | 0.813 | 0.339 | -0.525 | -0.177 | 0.274 | 0.415 |
| 435.1 | Au | -0.3577 0.1389 0.7598 | 0.100 | 0.015 | 0.452 | 0.083 | -0.213 | -0.039 | 0.189 |
| 450.2 | Au | -0.4742 -0.6946 0.5305 | 0.164 | 0.353 | 0.206 | -0.269 | -0.184 | 0.241 | 0.241 |
| 451.4 | Au | -0.5229 -0.7059 -0.4268 | 0.199 | 0.362 | 0.132 | 0.219 | 0.162 | 0.268 | 0.231 |
| 492.2 | Au | -0.2335 -0.0064 0.5500 | 0.033 | 0.000 | 0.185 | -0.002 | -0.079 | 0.001 | 0.073 |
| 511.6 | Au | -1.2418 -0.2788 -0.3297 | 0.873 | 0.044 | 0.062 | 0.052 | 0.232 | 0.196 | 0.326 |
| 516.0 | Au | 0.6422 -0.8292 0.0975 | 0.229 | 0.383 | 0.005 | -0.045 | 0.035 | -0.296 | 0.206 |
| 539.3 | Au | 0.3560 -0.0784 0.4471 | 0.065 | 0.003 | 0.102 | -0.018 | 0.081 | -0.014 | 0.057 |
| 542.4 | Au | -0.5107 -0.9754 0.5295 | 0.131 | 0.479 | 0.141 | -0.260 | -0.136 | 0.251 | 0.251 |
| 554.9 | Au | -0.5290 -0.1704 0.2130 | 0.135 | 0.014 | 0.022 | -0.017 | -0.054 | 0.043 | 0.057 |
| 572.0 | Au | 1.2799 -0.1518 0.2584 | 0.742 | 0.010 | 0.030 | -0.018 | 0.150 | -0.088 | 0.261 |
| 587.7 | Au | -0.4740 0.6625 -0.9576 | 0.096 | 0.188 | 0.393 | -0.272 | 0.195 | -0.135 | 0.226 |
| 603.6 | Au | 0.3898 0.0915 0.5680 | 0.062 | 0.003 | 0.131 | 0.021 | 0.090 | 0.015 | 0.065 |
| 616.9 | Au | -0.5148 0.1643 0.0209 | 0.103 | 0.011 | 0.000 | 0.001 | -0.004 | -0.033 | 0.038 |
| 653.1 | Au | -0.4952 0.3469 -0.1401 | 0.085 | 0.042 | 0.007 | -0.017 | 0.024 | -0.060 | 0.045 |
| 680.8 | Au | -0.5597 -0.0984 0.6069 | 0.100 | 0.003 | 0.118 | -0.019 | -0.109 | 0.018 | 0.074 |
| 685.6 | Au | -0.4073 -0.0129 0.7724 | 0.052 | 0.000 | 0.188 | -0.003 | -0.099 | 0.002 | 0.080 |
| 745.9 | Au | -0.1950 -0.0946 0.5233 | 0.010 | 0.002 | 0.073 | -0.013 | -0.027 | 0.005 | 0.028 |

With ε∞, the static permittivity is:

```
14.085  -1.622  -0.107
-1.622  11.986  -0.152
-0.107  -0.152  12.613
```

Its principal values are 11.08, 12.64 and 14.97, with a mean of 12.89, of which the lattice gives 63%. It is the value at fixed cell shape, harmonic and at 0 K.

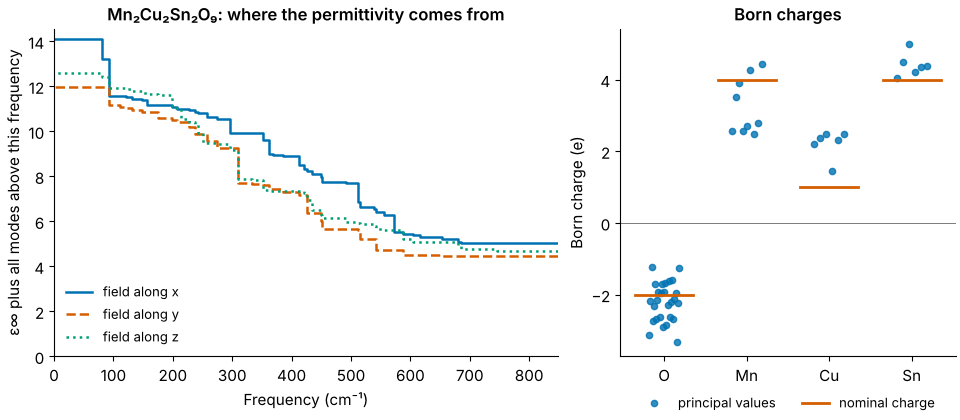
Left: the diagonal entries of the permittivity of polymorph F1 of Mn2Cu2Sn2O9, as ε∞ plus what each real polar mode adds, summed from the highest mode down, so that they reach the static values at zero frequency. Right: the three principal values of the Born charge of each site, by element.

## Longitudinal modes

A long longitudinal wave of polarisation carries its own field, which stiffens it. For a wave along the unit vector q, the dynamical matrix gains 4π(e²/4πε₀) (q·p)(q·p)′/(V q·ε∞·q) between any two polar modes. The table has the polar modes' frequencies in cm⁻¹, in order, without that field and for waves along each axis. A row needn't be one mode throughout, since the field mixes them.

| No field | q along x | q along y | q along z |
| --- | --- | --- | --- |
| 81.0 | 82.7 | 81.1 | 81.5 |
| 91.9 | 98.6 | 94.8 | 93.7 |
| 111.2 | 111.3 | 111.6 | 111.2 |
| 120.6 | 120.8 | 120.8 | 120.8 |
| 130.9 | 131.5 | 131.5 | 131.1 |
| 147.3 | 147.6 | 147.7 | 148.0 |
| 156.0 | 157.5 | 156.3 | 156.0 |
| 167.0 | 167.1 | 167.0 | 167.1 |
| 175.4 | 175.4 | 177.0 | 175.7 |
| 199.0 | 199.7 | 199.7 | 201.9 |
| 207.2 | 207.6 | 207.7 | 207.3 |
| 213.5 | 213.6 | 213.8 | 217.1 |
| 228.0 | 228.6 | 229.5 | 229.0 |
| 237.8 | 238.3 | 240.0 | 238.1 |
| 241.6 | 242.3 | 241.8 | 244.5 |
| 250.9 | 250.9 | 251.0 | 257.1 |
| 257.1 | 258.6 | 260.0 | 257.4 |
| 274.8 | 275.8 | 277.7 | 274.9 |
| 296.9 | 303.6 | 296.9 | 298.6 |
| 309.6 | 309.7 | 329.9 | 326.8 |
| 333.8 | 333.8 | 336.2 | 336.2 |
| 352.6 | 354.3 | 353.3 | 360.4 |
| 361.2 | 367.3 | 364.4 | 366.9 |
| 368.0 | 372.7 | 369.2 | 368.0 |
| 385.4 | 386.1 | 388.0 | 385.4 |
| 413.1 | 416.9 | 414.0 | 413.5 |
| 421.2 | 423.8 | 421.2 | 421.6 |
| 425.9 | 429.0 | 434.5 | 429.1 |
| 435.1 | 437.6 | 437.5 | 443.5 |
| 450.2 | 450.7 | 450.8 | 450.9 |
| 451.4 | 460.1 | 480.7 | 471.0 |
| 492.2 | 492.7 | 492.3 | 501.2 |
| 511.6 | 515.0 | 512.0 | 514.8 |
| 516.0 | 531.0 | 527.3 | 517.0 |
| 539.3 | 540.2 | 539.3 | 540.5 |
| 542.4 | 547.2 | 554.5 | 550.8 |
| 554.9 | 558.2 | 570.7 | 557.2 |
| 572.0 | 585.9 | 576.5 | 573.0 |
| 587.7 | 601.2 | 603.4 | 599.0 |
| 603.6 | 612.7 | 615.7 | 616.9 |
| 616.9 | 643.7 | 640.8 | 633.0 |
| 653.1 | 668.2 | 676.6 | 653.8 |
| 680.8 | 684.1 | 685.4 | 682.6 |
| 685.6 | 737.6 | 686.7 | 722.1 |
| 745.9 | 757.9 | 746.5 | 770.6 |

The Lyddane–Sachs–Teller relation checks the bookkeeping: the product of the squared frequencies with the field, over that without it, has to equal ε(0)/ε∞ along q. Along x the product is 2.796, and 14.085/5.038 = 2.796. Along y the product is 2.686, and 11.986/4.463 = 2.686. Along z the product is 2.684, and 12.613/4.699 = 2.684.

Over all directions the highest polar vibration reaches 778 cm⁻¹, against 746 without the field.

## Error bars

The response was calculated again on the same structure on a mesh of 6×4×4, to see how much rests on the k-points. That run printed:

```
  ε∞ (high-frequency dielectric tensor):
        5.044837     0.061850    -0.059920
        0.061848     4.467676    -0.248364
       -0.059897    -0.248360     4.702747
  Born effective charges Z* (e; rows j = field, columns β = displacement):
    site 0:
        -2.44476   -0.16430    0.92688
        -0.13549   -2.07101   -0.28300
         0.80456   -0.22615   -2.01734
    site 1:
        -2.72736    0.03520    0.01197
         0.05615   -1.72404    0.07965
         0.01815    0.20213   -2.28580
    site 2:
        -2.19336    0.07772   -0.37152
         0.01364   -2.19923    0.28704
        -0.19173    0.16596   -2.36405
    site 3:
        -2.44476   -0.16430    0.92688
        -0.13549   -2.07101   -0.28300
         0.80456   -0.22615   -2.01734
    site 4:
        -2.22310   -0.21150   -0.39599
        -0.14014   -1.92935    0.00822
        -0.44713   -0.05688   -2.09525
    site 5:
        -2.40658    0.04944    0.58712
         0.00459   -1.93142    0.03741
         0.60261    0.01880   -2.16021
    site 6:
        -2.29440    0.06912   -0.06194
         0.05595   -2.35006    0.61307
         0.00576    0.57170   -2.08913
    site 7:
        -2.22310   -0.21150   -0.39599
        -0.14014   -1.92935    0.00822
        -0.44713   -0.05688   -2.09525
    site 8:
        -2.72736    0.03520    0.01197
         0.05615   -1.72404    0.07965
         0.01815    0.20213   -2.28580
    site 9:
        -2.16478   -0.16791    0.53431
        -0.05434   -2.24164    0.07489
         0.44724    0.00906   -2.00610
    site 10:
        -2.19336    0.07772   -0.37152
         0.01364   -2.19923    0.28704
        -0.19173    0.16596   -2.36405
    site 11:
        -2.40658    0.04944    0.58712
         0.00459   -1.93142    0.03741
         0.60261    0.01880   -2.16021
    site 12:
        -2.16478   -0.16791    0.53431
        -0.05434   -2.24164    0.07489
         0.44724    0.00906   -2.00610
    site 13:
        -2.54915   -0.12774   -0.06660
        -0.21261   -2.02911   -0.04123
        -0.31024    0.01953   -2.16024
    site 14:
        -2.31623    0.03859   -0.96555
        -0.04539   -2.19304    0.41393
        -0.85153    0.54051   -2.27161
    site 15:
        -2.29440    0.06912   -0.06194
         0.05595   -2.35006    0.61307
         0.00576    0.57170   -2.08913
    site 16:
        -2.31623    0.03859   -0.96555
        -0.04539   -2.19304    0.41393
        -0.85153    0.54051   -2.27161
    site 17:
        -2.54915   -0.12774   -0.06660
        -0.21261   -2.02911   -0.04123
        -0.31024    0.01953   -2.16024
    site 18:
         3.49389    0.30475    0.10099
         0.09477    3.25178   -0.37051
         0.06478   -0.90641    3.27668
    site 19:
         4.22505   -0.35383    0.17676
        -0.03647    2.72857    0.01627
         0.02741   -0.04783    2.56720
    site 20:
         3.49389    0.30475    0.10099
         0.09477    3.25178   -0.37051
         0.06478   -0.90641    3.27668
    site 21:
         4.38563    0.49747   -0.06560
        -0.00477    2.82073   -0.09422
         0.05251   -0.01712    2.50408
    site 22:
         2.25642    0.05149   -0.03286
        -0.05241    2.41814   -0.12691
        -0.16297   -0.01767    2.38285
    site 23:
         2.41144   -0.16248    0.01030
        -0.14838    1.63581   -0.42528
        -0.00141   -0.23218    2.19865
    site 24:
         2.41144   -0.16248    0.01030
        -0.14838    1.63581   -0.42528
        -0.00141   -0.23218    2.19865
    site 25:
         2.25642    0.05149   -0.03286
        -0.05241    2.41814   -0.12691
        -0.16297   -0.01767    2.38285
    site 26:
         4.47379    0.16661   -0.24667
         0.53036    4.33931   -0.19842
        -0.09551   -0.19267    4.73874
    site 27:
         4.47379    0.16661   -0.24667
         0.53036    4.33931   -0.19842
        -0.09551   -0.19267    4.73874
    site 28:
         4.37884   -0.03081   -0.08601
         0.05392    4.24922   -0.02991
         0.07746    0.13674    4.31716
    site 29:
         4.37884   -0.03081   -0.08601
         0.05392    4.24922   -0.02991
         0.07746    0.13674    4.31716
  Z* charge neutrality: 1.205e-4 e pre-enforcement
```

Its mean ε∞ is 4.7384, and its Born charges differ from the first run's by at most 0.001 e.

The mean of ε∞ is 4.73 ± 0.01. Worked out again, it changes by 0.005 with the field's response from the other k-mesh.

The mean static permittivity is 12.89 ± 0.04. Worked out again, it changes by 0.039 with every frequency raised by 0.21%, as the tests moved the first frozen mode, with its noise added in quadrature; by 0.005 with the field's response from the other k-mesh. In quadrature those give 0.039.

The error bars are numerical, and rounded up. They leave out the functional's own error, which is usually the larger, and all effects of temperature.

```
Our DFT code, HSE06 with spin, ε∞ and the Born charges: 30 atoms (P-1 at rest), 4×3×3 k-points, 500 eV, 8.2 min on one NVIDIA H100 GPU
Our DFT code, HSE06 with spin, ε∞ and the Born charges on the finer mesh: 30 atoms (P-1 at rest), 6×4×4 k-points, 500 eV, 16.2 min on one NVIDIA H100 GPU
```

## Limits

The static value is harmonic, at 0 K and fixed cell shape, and leaves out any conduction by ions or electrons.
